# The vibrations of Rb3Sb5Br28

The nominal charges in Rb3Sb5Br28 are Rb +1, Sb +5 and Br -1. These are the harmonic vibrations of its low states, in a learned interatomic potential.

## S1, at 0.0 meV/atom

Harmonic phonons, in a supercell of 36 atoms: the mean frequency is 3.13 THz and the highest 9.36 THz.
This small supercell only interpolates most wave vectors, so imaginary modes in it are weak evidence of instability. They came out at q = (0.5, 0, 0.5), 0.89i THz (its cell is too large to follow); q = (0.5, 0, 0), 0.84i THz (its cell is too large to follow); q = (0.5, 0.5, 0.5), 0.76i THz (its cell is too large to follow); q = (0.5, 0.5, 0), 0.75i THz (its cell is too large to follow).
On the mesh, 2.0% of the modes came out below 0.3i THz. Imaginary modes count as real in what follows.
The zero-point energy is 19.6 meV/atom. The vibrational free energy is -74.8 meV/atom at 300 K and -483.5 at 900 K, with entropies of 5.99 and 9.25 k per atom.

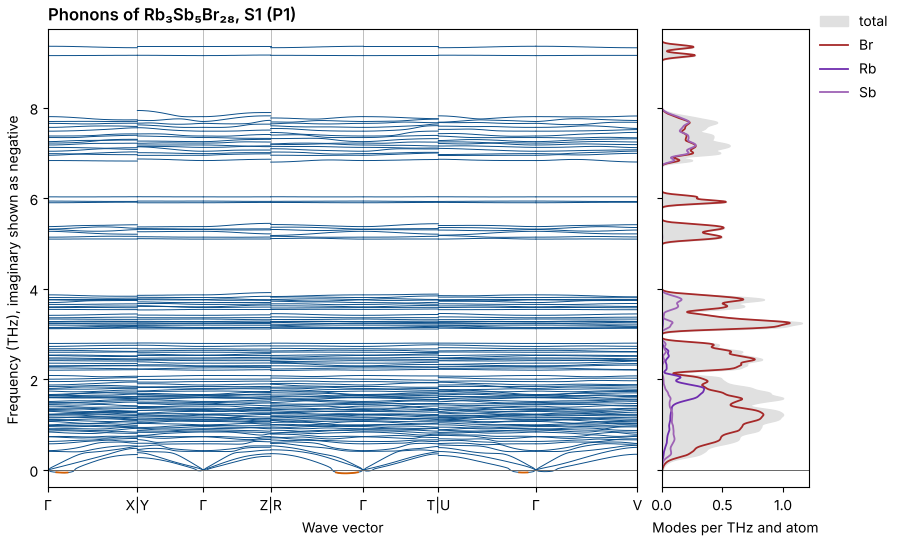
The phonon dispersion of S1, the lowest state, and its density of states by element, from finite displacements in a supercell of 288 atoms in the learned potential, with no splitting of longitudinal and transverse optical modes at Γ. No branch is imaginary by more than 0.1i THz. The search's smaller supercell had given 0.89i THz at q = (0.5, 0, 0.5), which this one doesn't bear out. The top tenth of the frequency range, which ends near 9.4 THz, is 99% Br by kinetic energy, and the lowest 15% of the modes are 77% Br and 16% Sb.

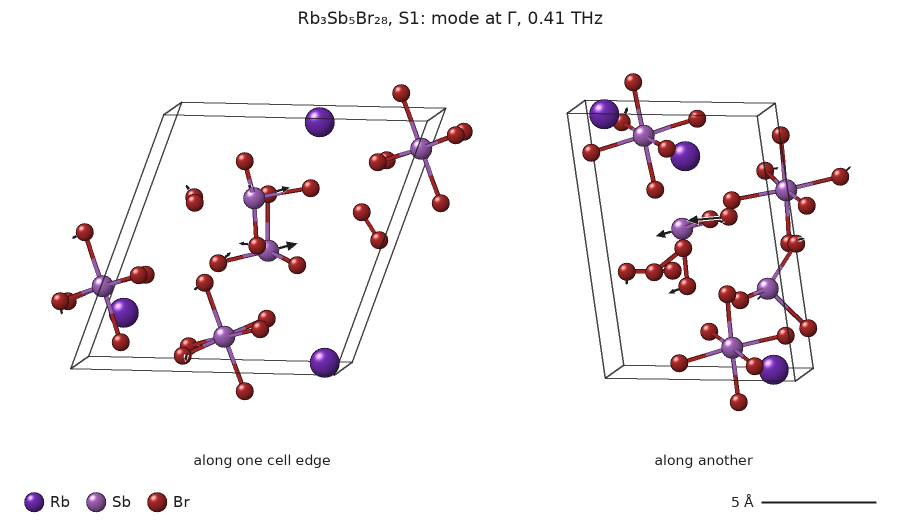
The lowest optical mode at Γ, in S1: 0.41 THz (14 cm⁻¹). By kinetic energy it is 71% Br and 28% Sb. The arrows give the atoms' displacements, much enlarged and seen along two edges of the cell. Those under 15% of the largest are left out.

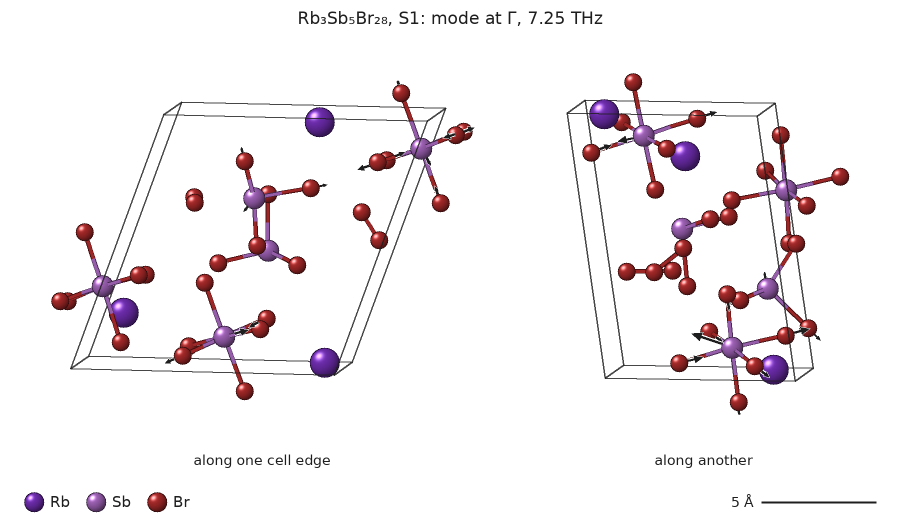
The mode at Γ in which Sb carries most of the motion, in S1: 7.25 THz (242 cm⁻¹). By kinetic energy it is 55% Sb and 45% Br. The arrows give the atoms' displacements, much enlarged and seen along two edges of the cell. Those under 15% of the largest are left out.

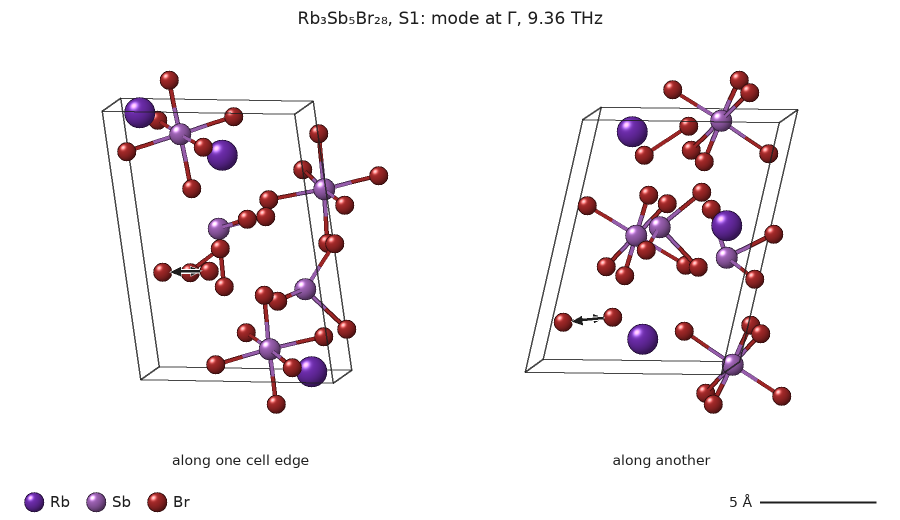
The highest mode at Γ, in S1: 9.36 THz (312 cm⁻¹). By kinetic energy it is 99% Br. The arrows give the atoms' displacements, much enlarged and seen along two edges of the cell. Those under 15% of the largest are left out.

## S2, at +0.6 meV/atom

Harmonic phonons, in a supercell of 36 atoms: the mean frequency is 3.14 THz and the highest 9.41 THz.
This small supercell only interpolates most wave vectors, so imaginary modes in it are weak evidence of instability. They came out at q = (0.5, 0, 0), 0.67i THz (its cell is too large to follow); q = (0.5, 0, 0.5), 0.67i THz (its cell is too large to follow); q = (0.5, 0.5, 0.5), 0.66i THz (its cell is too large to follow); q = (0.5, 0.5, 0), 0.65i THz (its cell is too large to follow).
On the mesh, 1.8% of the modes came out below 0.3i THz. Imaginary modes count as real in what follows.
The zero-point energy is 19.6 meV/atom. The vibrational free energy is -74.6 meV/atom at 300 K and -482.8 at 900 K, with entropies of 5.98 and 9.24 k per atom.

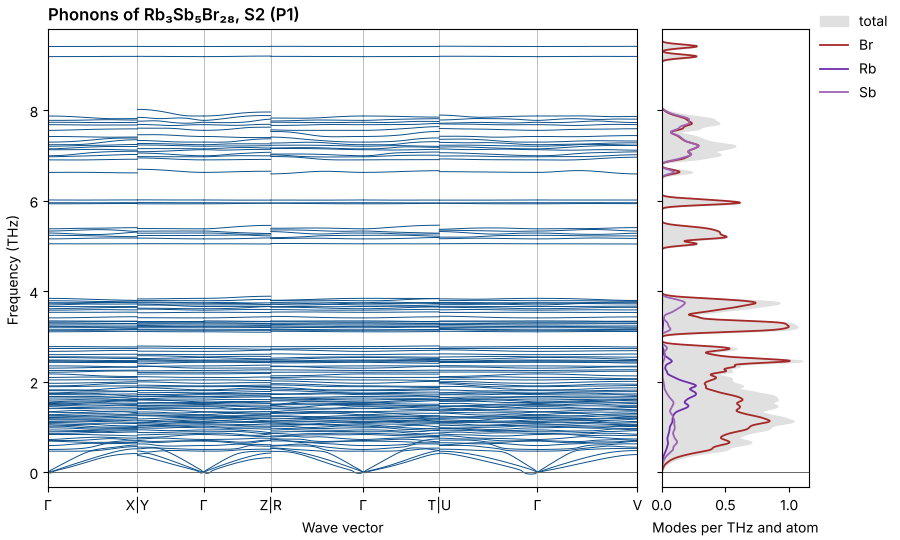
The phonon dispersion of S2, at +0.6 meV/atom, and its density of states by element, from finite displacements in a supercell of 288 atoms in the learned potential, with no splitting of longitudinal and transverse optical modes at Γ. No branch is imaginary by more than 0.1i THz. The search's smaller supercell had given 0.67i THz at q = (0.5, 0, 0), which this one doesn't bear out. The top tenth of the frequency range, which ends near 9.4 THz, is 99% Br by kinetic energy, and the lowest 15% of the modes are 77% Br and 15% Sb.

## S3, at +0.7 meV/atom

Harmonic phonons, in a supercell of 36 atoms: the mean frequency is 3.15 THz and the highest 9.53 THz.
This small supercell only interpolates most wave vectors, so imaginary modes in it are weak evidence of instability. They came out at q = (0.5, 0, 0.5), 0.72i THz (its cell is too large to follow); q = (0.5, 0.5, 0), 0.70i THz (its cell is too large to follow); q = (0.5, 0, 0), 0.66i THz (its cell is too large to follow); q = (0.5, 0.5, 0.5), 0.64i THz (its cell is too large to follow).
On the mesh, 1.4% of the modes came out below 0.3i THz. Imaginary modes count as real in what follows.
The zero-point energy is 19.6 meV/atom. The vibrational free energy is -74.3 meV/atom at 300 K and -481.8 at 900 K, with entropies of 5.97 and 9.22 k per atom.

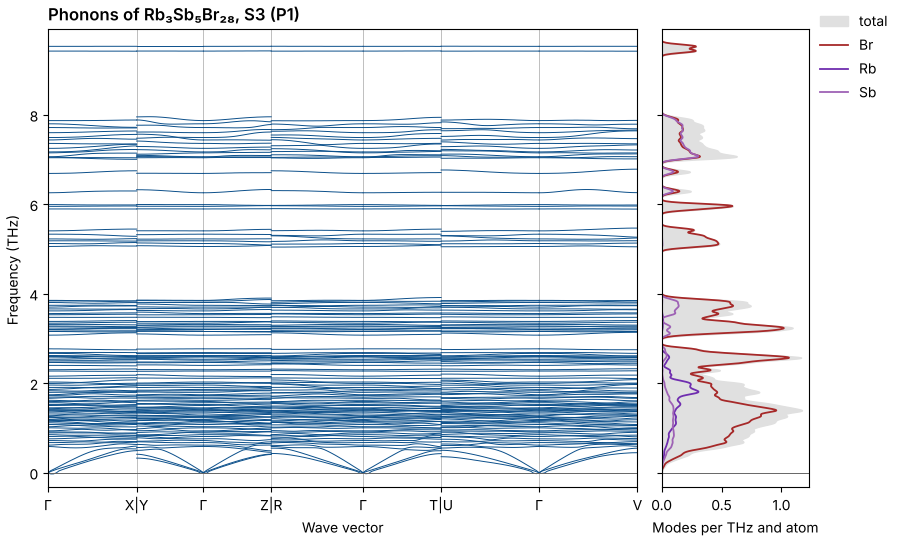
The phonon dispersion of S3, at +0.7 meV/atom, and its density of states by element, from finite displacements in a supercell of 288 atoms in the learned potential, with no splitting of longitudinal and transverse optical modes at Γ. No branch is imaginary by more than 0.1i THz. The search's smaller supercell had given 0.72i THz at q = (0.5, 0, 0.5), which this one doesn't bear out. The top tenth of the frequency range, which ends near 9.5 THz, is 100% Br by kinetic energy, and the lowest 15% of the modes are 77% Br.
